# Absorption with the atoms in motion: TaBi6SbF40, polymorph F1

The nominal charges in TaBi6SbF40 are Ta +5, Bi +5, Sb +5 and F -1.

## Absorption with the atoms in motion, of TaBi6SbF40 in polymorph F1

Structure: F1-3 (Cm), 48 atoms, which stands for 36% of the polymorph's weight at 300 K; these results are for that ordering alone

Displacing a supercell's atoms lets light drive transitions that the static crystal forbids, by momentum or by symmetry, and it shifts and smears the allowed ones. So the independent-particle spectrum of the main supercell of 144 atoms, from the calculation of the gap against temperature, is compared at rest and as displaced for 300 K. Each is VASP's, in r²SCAN+rVV10 at the held density, on a 2×2×2 mesh of 4 distinct wave vectors, with Gaussians of 0.1 eV. It is used up to 6.68 eV, within which the empty bands cover every transition. The density comes from one wave vector and the mesh need not have the crystal's symmetry, so directions that should be alike can differ a little.

### At rest

The least gap on the mesh is 2.6799 eV. VASP printed these diagonal components:

```
  frequency dependent IMAGINARY DIELECTRIC FUNCTION (independent particle, no local field effects) density-density
     E(ev)      X         Y         Z
    1.500000    0.000000    0.000000    0.000000
    1.600000    0.000000    0.000000    0.000000
    1.700000    0.000000    0.000000    0.000000
    1.800000    0.000000    0.000000    0.000000
    1.900000    0.000000    0.000000    0.000000
    2.000000    0.000000    0.000000    0.000000
    2.100000    0.000000    0.000000    0.000000
    2.200000    0.000000    0.000000    0.000000
    2.300000    0.000000    0.000000    0.000000
    2.400000    0.000004    0.000008    0.000003
    2.500000    0.000574    0.001113    0.000431
    2.600000    0.015351    0.023497    0.011982
    2.700000    0.126199    0.125942    0.125821
    2.800000    0.442188    0.369442    0.495733
    2.900000    0.647596    0.616502    0.787528
    3.000000    0.723708    0.722654    0.769483
    3.100000    0.975221    0.897730    0.722728
    3.200000    1.080654    1.024819    0.760956
    3.300000    0.925841    0.904751    0.743758
    3.400000    0.724017    0.765388    0.758196
    3.500000    0.648130    0.780508    0.958139
    3.600000    0.694070    0.865575    1.183459
    3.700000    0.838480    1.040825    1.299127
    3.800000    0.862349    1.044544    1.232737
    3.900000    0.855504    0.951781    1.241383
    4.000000    0.953875    0.972431    1.327786
    4.100000    1.221554    1.154194    1.561040
    4.200000    1.625999    1.489100    1.549142
    4.300000    1.866390    1.695943    1.393534
    4.400000    1.723910    1.595740    1.225914
    4.500000    1.445413    1.376305    1.192136
    4.600000    1.252840    1.238946    1.256523
    4.700000    1.116147    1.184061    1.230919
    4.800000    1.072003    1.121742    1.233423
    4.900000    1.044532    1.066402    1.196274
    5.000000    1.043012    1.110691    1.175193
    5.100000    0.973801    1.026446    1.146014
    5.200000    0.883637    0.968771    1.012111
    5.300000    0.817185    0.904092    0.797194
    5.400000    0.872933    0.836746    0.686919
    5.500000    0.992249    0.811136    0.661754
    5.600000    0.964573    0.772921    0.693367
    5.700000    0.954257    0.818812    0.765628
    5.800000    0.877395    0.777270    0.700542
    5.900000    0.847684    0.881243    1.017756
    6.000000    0.848300    1.046194    1.591462
    6.100000    0.890450    1.333211    3.016936
    6.200000    1.009000    1.616977    4.282845
    6.300000    1.288730    1.825895    3.645791
    6.400000    1.697233    2.057811    3.564058
    6.500000    1.678967    1.753322    3.177971
    6.600000    1.664533    1.548516    2.554025
```

### At 300 K, pattern 1, forward

The least gap on the mesh is 1.9518 eV. VASP printed these diagonal components:

```
  frequency dependent IMAGINARY DIELECTRIC FUNCTION (independent particle, no local field effects) density-density
     E(ev)      X         Y         Z
    1.500000    0.000000    0.000000    0.000000
    1.600000    0.000000    0.000000    0.000000
    1.700000    0.000021    0.000005    0.000009
    1.800000    0.001249    0.000321    0.000589
    1.900000    0.011680    0.003870    0.007298
    2.000000    0.023436    0.016310    0.025829
    2.100000    0.042173    0.040924    0.072013
    2.200000    0.099258    0.091423    0.186140
    2.300000    0.204642    0.196862    0.321412
    2.400000    0.344747    0.318972    0.422856
    2.500000    0.479780    0.426223    0.437069
    2.600000    0.612830    0.535211    0.534762
    2.700000    0.734327    0.655231    0.686843
    2.800000    0.842659    0.840340    0.801280
    2.900000    0.956154    0.990278    0.864342
    3.000000    0.947606    0.991317    0.942152
    3.100000    0.886515    0.962012    1.068970
    3.200000    0.890144    0.904654    1.170781
    3.300000    0.912918    0.847241    1.176031
    3.400000    0.876108    0.874289    1.204633
    3.500000    0.907281    1.023476    1.270637
    3.600000    1.031642    1.156641    1.370316
    3.700000    1.135699    1.221285    1.386512
    3.800000    1.221882    1.264949    1.380882
    3.900000    1.293831    1.252487    1.370672
    4.000000    1.372330    1.219497    1.340241
    4.100000    1.492071    1.227529    1.285544
    4.200000    1.553959    1.244795    1.291366
    4.300000    1.502813    1.207144    1.364409
    4.400000    1.407402    1.218477    1.357759
    4.500000    1.311215    1.251476    1.319365
    4.600000    1.240963    1.267797    1.329825
    4.700000    1.152035    1.205174    1.316186
    4.800000    1.108604    1.163715    1.327302
    4.900000    1.044878    1.131695    1.364624
    5.000000    0.948018    1.114449    1.307486
    5.100000    0.893511    1.138126    1.232780
    5.200000    0.950972    1.075109    1.191940
    5.300000    0.992322    0.956986    1.123805
    5.400000    0.917784    0.874058    1.083625
    5.500000    0.919379    0.873300    1.181538
    5.600000    0.954048    0.956588    1.316286
    5.700000    0.966362    1.099037    1.592258
    5.800000    1.002092    1.235238    1.861417
    5.900000    0.959087    1.354050    2.152351
    6.000000    0.975463    1.499593    2.769901
    6.100000    1.099466    1.426949    2.771968
    6.200000    1.297097    1.374099    2.815471
    6.300000    1.401956    1.535936    3.408628
    6.400000    1.490389    1.669033    3.546127
    6.500000    1.563111    1.578051    3.032881
    6.600000    1.673423    1.630937    2.819753
```

### At 300 K, pattern 1, reversed

The least gap on the mesh is 1.7035 eV. VASP printed these diagonal components:

```
  frequency dependent IMAGINARY DIELECTRIC FUNCTION (independent particle, no local field effects) density-density
     E(ev)      X         Y         Z
    1.500000    0.000192    0.000034    0.000205
    1.600000    0.004659    0.001335    0.005845
    1.700000    0.018746    0.012748    0.027481
    1.800000    0.028027    0.049566    0.033243
    1.900000    0.060987    0.062781    0.052693
    2.000000    0.121926    0.095409    0.162868
    2.100000    0.168529    0.225838    0.252108
    2.200000    0.339219    0.315607    0.294910
    2.300000    0.518545    0.440309    0.316254
    2.400000    0.599250    0.489766    0.353722
    2.500000    0.554172    0.467911    0.466641
    2.600000    0.648748    0.556883    0.576320
    2.700000    0.786201    0.692332    0.675761
    2.800000    0.857971    0.820945    0.749082
    2.900000    0.898116    0.905510    0.832726
    3.000000    0.966693    0.958395    1.018706
    3.100000    1.061617    0.984516    1.184867
    3.200000    1.023777    0.990317    1.207921
    3.300000    0.973573    1.022678    1.206214
    3.400000    1.057416    1.142794    1.183032
    3.500000    1.096092    1.199293    1.184619
    3.600000    1.099926    1.120182    1.202885
    3.700000    1.193955    1.241209    1.298973
    3.800000    1.249653    1.393170    1.357730
    3.900000    1.272534    1.418767    1.335109
    4.000000    1.293115    1.409564    1.319263
    4.100000    1.271901    1.377278    1.356223
    4.200000    1.258746    1.350005    1.421810
    4.300000    1.305660    1.327026    1.424534
    4.400000    1.298274    1.292498    1.346484
    4.500000    1.206255    1.226141    1.228729
    4.600000    1.151080    1.139652    1.225780
    4.700000    1.191408    1.081144    1.232374
    4.800000    1.132269    1.069975    1.162944
    4.900000    1.100129    1.075255    1.148882
    5.000000    1.060307    1.091389    1.089209
    5.100000    1.054019    1.028950    0.977550
    5.200000    1.104584    0.993348    0.943997
    5.300000    1.126865    0.951836    1.033248
    5.400000    1.131716    0.951357    1.238057
    5.500000    1.145480    1.002526    1.464995
    5.600000    1.229969    1.056196    1.440175
    5.700000    1.246342    1.147063    1.697483
    5.800000    1.256223    1.347619    2.387228
    5.900000    1.233109    1.473133    2.835503
    6.000000    1.274447    1.504912    2.995685
    6.100000    1.425728    1.602163    2.792617
    6.200000    1.640370    1.663746    3.162830
    6.300000    2.022066    1.970715    3.918263
    6.400000    2.252181    2.364534    3.761539
    6.500000    1.794377    2.265606    3.591854
    6.600000    1.531925    1.951512    3.439422
```

### At 300 K, pattern 2, forward

The least gap on the mesh is 1.8431 eV. VASP printed these diagonal components:

```
  frequency dependent IMAGINARY DIELECTRIC FUNCTION (independent particle, no local field effects) density-density
     E(ev)      X         Y         Z
    1.500000    0.000000    0.000000    0.000000
    1.600000    0.000017    0.000018    0.000015
    1.700000    0.001841    0.001247    0.001073
    1.800000    0.029967    0.015746    0.015259
    1.900000    0.086956    0.057481    0.062439
    2.000000    0.114095    0.135464    0.122503
    2.100000    0.251810    0.246033    0.236867
    2.200000    0.338349    0.331339    0.318487
    2.300000    0.425468    0.425284    0.382582
    2.400000    0.553400    0.487940    0.466568
    2.500000    0.599144    0.502742    0.498824
    2.600000    0.747860    0.571961    0.572187
    2.700000    0.903907    0.659408    0.700765
    2.800000    0.802899    0.690702    0.775164
    2.900000    0.772756    0.800021    0.801053
    3.000000    0.787063    1.039966    0.829806
    3.100000    0.801968    1.104630    0.858466
    3.200000    0.849737    1.055442    0.966494
    3.300000    0.970043    1.051031    1.203971
    3.400000    1.034284    1.083933    1.316751
    3.500000    1.014364    1.118154    1.347458
    3.600000    1.046250    1.169141    1.384437
    3.700000    1.287425    1.204463    1.561303
    3.800000    1.486603    1.261363    1.587551
    3.900000    1.478990    1.338092    1.507197
    4.000000    1.488905    1.382383    1.415287
    4.100000    1.543558    1.281335    1.327371
    4.200000    1.553033    1.255705    1.356656
    4.300000    1.585764    1.300421    1.324588
    4.400000    1.573638    1.329639    1.272194
    4.500000    1.472119    1.279951    1.312683
    4.600000    1.323352    1.162265    1.370438
    4.700000    1.196616    1.046772    1.256360
    4.800000    1.099867    0.960190    1.197347
    4.900000    1.023581    0.996844    1.218088
    5.000000    0.933779    1.063043    1.175200
    5.100000    0.901812    1.005869    1.003198
    5.200000    0.877259    0.948009    0.956633
    5.300000    0.893045    0.923841    1.075038
    5.400000    0.936743    0.949051    1.205526
    5.500000    1.051075    0.977986    1.375751
    5.600000    1.117263    1.074029    1.680794
    5.700000    1.081160    1.172079    2.204790
    5.800000    1.054820    1.212400    2.342497
    5.900000    1.195933    1.425016    2.721455
    6.000000    1.336417    1.586112    2.813908
    6.100000    1.411670    1.627977    2.413662
    6.200000    1.634737    1.634916    2.309479
    6.300000    1.872248    1.687034    2.645510
    6.400000    1.899223    1.819614    2.898624
    6.500000    2.069805    2.187143    2.777968
    6.600000    2.194642    2.365757    3.264005
```

### At 300 K, pattern 2, reversed

The least gap on the mesh is 2.0191 eV. VASP printed these diagonal components:

```
  frequency dependent IMAGINARY DIELECTRIC FUNCTION (independent particle, no local field effects) density-density
     E(ev)      X         Y         Z
    1.500000    0.000000    0.000000    0.000000
    1.600000    0.000000    0.000000    0.000000
    1.700000    0.000000    0.000000    0.000000
    1.800000    0.000016    0.000013    0.000098
    1.900000    0.000899    0.000616    0.004408
    2.000000    0.013710    0.006894    0.040982
    2.100000    0.060424    0.028663    0.104763
    2.200000    0.111316    0.083098    0.166377
    2.300000    0.182373    0.184292    0.320801
    2.400000    0.280288    0.323686    0.390061
    2.500000    0.367192    0.412580    0.420562
    2.600000    0.465723    0.478631    0.497547
    2.700000    0.594602    0.651033    0.629297
    2.800000    0.714504    0.742136    0.828821
    2.900000    0.864718    0.840025    1.041930
    3.000000    0.930183    0.905144    1.085497
    3.100000    0.933559    1.008280    1.081124
    3.200000    0.883565    1.082429    1.218830
    3.300000    0.908600    1.118452    1.259063
    3.400000    0.933195    1.154825    1.189542
    3.500000    0.940815    1.134183    1.315519
    3.600000    0.991860    1.208157    1.410615
    3.700000    1.075658    1.222568    1.313406
    3.800000    1.155108    1.207382    1.266465
    3.900000    1.199952    1.245520    1.407987
    4.000000    1.306769    1.351472    1.531746
    4.100000    1.377651    1.494399    1.505993
    4.200000    1.293584    1.506606    1.373516
    4.300000    1.213711    1.413905    1.254417
    4.400000    1.184448    1.307497    1.202440
    4.500000    1.195456    1.251181    1.201686
    4.600000    1.164953    1.267263    1.175757
    4.700000    1.097158    1.297224    1.151600
    4.800000    0.991687    1.317073    1.150976
    4.900000    0.920730    1.277591    1.069190
    5.000000    0.896866    1.192749    1.023117
    5.100000    0.850911    1.149096    1.056636
    5.200000    0.839802    1.071414    1.014834
    5.300000    0.864958    0.989666    0.929656
    5.400000    0.868897    0.950891    0.921253
    5.500000    0.915979    0.942764    0.991980
    5.600000    0.913065    0.924854    1.099938
    5.700000    0.891221    0.928478    1.169773
    5.800000    0.927612    0.980608    1.474316
    5.900000    1.083304    1.034816    2.001873
    6.000000    1.298062    1.158053    2.392857
    6.100000    1.372581    1.372070    3.000335
    6.200000    1.366119    1.664953    3.758270
    6.300000    1.626295    1.779160    3.921994
    6.400000    1.758931    1.700001    3.647441
    6.500000    1.851352    1.756721    3.561728
    6.600000    1.914928    1.933211    3.741330
```

### The onset and the weight

VASP's data file has the same curves more finely. Averaged over the three directions, over steps of 0.02 eV, and over each pair of arrangements, they are:

```
E (eV), at rest, pattern 1, pattern 2
1.50 0.0000 0.0001 0.0000
1.52 0.0000 0.0002 0.0000
1.54 0.0000 0.0004 0.0000
1.56 0.0000 0.0007 0.0000
1.58 0.0000 0.0012 0.0000
1.60 0.0000 0.0020 0.0000
1.62 0.0000 0.0031 0.0000
1.64 0.0000 0.0045 0.0001
1.66 0.0000 0.0062 0.0002
1.68 0.0000 0.0080 0.0003
1.70 0.0000 0.0098 0.0007
1.72 0.0000 0.0117 0.0014
1.74 0.0000 0.0134 0.0025
1.76 0.0000 0.0152 0.0043
1.78 0.0000 0.0170 0.0068
1.80 0.0000 0.0188 0.0102
1.82 0.0000 0.0208 0.0145
1.84 0.0000 0.0230 0.0194
1.86 0.0000 0.0256 0.0247
1.88 0.0000 0.0289 0.0301
1.90 0.0000 0.0333 0.0355
1.92 0.0000 0.0391 0.0409
1.94 0.0000 0.0463 0.0467
1.96 0.0000 0.0548 0.0534
1.98 0.0000 0.0643 0.0618
2.00 0.0000 0.0743 0.0724
2.02 0.0000 0.0847 0.0856
2.04 0.0000 0.0955 0.1012
2.06 0.0000 0.1070 0.1186
2.08 0.0000 0.1196 0.1368
2.10 0.0000 0.1337 0.1547
2.12 0.0000 0.1492 0.1713
2.14 0.0000 0.1659 0.1862
2.16 0.0000 0.1836 0.1996
2.18 0.0000 0.2020 0.2121
2.20 0.0000 0.2211 0.2249
2.22 0.0000 0.2412 0.2393
2.24 0.0000 0.2625 0.2562
2.26 0.0000 0.2851 0.2757
2.28 0.0000 0.3088 0.2973
2.30 0.0000 0.3330 0.3201
2.32 0.0000 0.3565 0.3429
2.34 0.0000 0.3779 0.3645
2.36 0.0000 0.3961 0.3843
2.38 0.0000 0.4105 0.4017
2.40 0.0000 0.4214 0.4168
2.42 0.0000 0.4299 0.4297
2.44 0.0000 0.4377 0.4405
2.46 0.0001 0.4466 0.4497
2.48 0.0003 0.4578 0.4582
2.50 0.0007 0.4722 0.4669
2.52 0.0016 0.4895 0.4773
2.54 0.0031 0.5093 0.4907
2.56 0.0058 0.5309 0.5080
2.58 0.0102 0.5537 0.5299
2.60 0.0172 0.5775 0.5558
2.62 0.0275 0.6020 0.5846
2.64 0.0422 0.6273 0.6144
2.66 0.0627 0.6531 0.6429
2.68 0.0904 0.6792 0.6683
2.70 0.1266 0.7051 0.6896
2.72 0.1724 0.7302 0.7065
2.74 0.2281 0.7542 0.7203
2.76 0.2925 0.7769 0.7325
2.78 0.3630 0.7982 0.7450
2.80 0.4356 0.8187 0.7592
2.82 0.5056 0.8383 0.7757
2.84 0.5680 0.8572 0.7943
2.86 0.6192 0.8753 0.8141
2.88 0.6575 0.8922 0.8341
2.90 0.6832 0.9078 0.8533
2.92 0.6990 0.9219 0.8714
2.94 0.7086 0.9349 0.8882
2.96 0.7162 0.9471 0.9035
2.98 0.7255 0.9590 0.9174
3.00 0.7390 0.9708 0.9295
3.02 0.7575 0.9828 0.9397
3.04 0.7808 0.9946 0.9479
3.06 0.8077 1.0060 0.9544
3.08 0.8364 1.0162 0.9598
3.10 0.8651 1.0246 0.9647
3.12 0.8923 1.0307 0.9702
3.14 0.9164 1.0343 0.9770
3.16 0.9360 1.0352 0.9857
3.18 0.9494 1.0340 0.9966
3.20 0.9549 1.0312 1.0095
3.22 0.9514 1.0277 1.0242
3.24 0.9385 1.0244 1.0400
3.26 0.9171 1.0223 1.0560
3.28 0.8893 1.0218 1.0713
3.30 0.8581 1.0232 1.0850
3.32 0.8266 1.0266 1.0964
3.34 0.7980 1.0317 1.1051
3.36 0.7746 1.0385 1.1113
3.38 0.7583 1.0468 1.1155
3.40 0.7497 1.0564 1.1188
3.42 0.7486 1.0673 1.1220
3.44 0.7542 1.0789 1.1260
3.46 0.7648 1.0908 1.1312
3.48 0.7790 1.1025 1.1376
3.50 0.7957 1.1135 1.1452
3.52 0.8143 1.1237 1.1538
3.54 0.8348 1.1332 1.1637
3.56 0.8579 1.1426 1.1749
3.58 0.8844 1.1525 1.1877
3.60 0.9146 1.1637 1.2018
3.62 0.9477 1.1769 1.2170
3.64 0.9818 1.1922 1.2327
3.66 1.0138 1.2094 1.2484
3.68 1.0404 1.2277 1.2634
3.70 1.0589 1.2462 1.2774
3.72 1.0683 1.2638 1.2901
3.74 1.0694 1.2797 1.3015
3.76 1.0644 1.2930 1.3114
3.78 1.0560 1.3035 1.3199
3.80 1.0466 1.3112 1.3274
3.82 1.0378 1.3164 1.3340
3.84 1.0302 1.3196 1.3404
3.86 1.0240 1.3216 1.3470
3.88 1.0192 1.3228 1.3545
3.90 1.0164 1.3239 1.3630
3.92 1.0171 1.3248 1.3727
3.94 1.0228 1.3255 1.3832
3.96 1.0355 1.3258 1.3938
3.98 1.0562 1.3258 1.4039
4.00 1.0852 1.3257 1.4126
4.02 1.1216 1.3258 1.4194
4.04 1.1641 1.3266 1.4237
4.06 1.2110 1.3284 1.4254
4.08 1.2608 1.3313 1.4246
4.10 1.3123 1.3351 1.4216
4.12 1.3644 1.3394 1.4168
4.14 1.4161 1.3437 1.4109
4.16 1.4658 1.3476 1.4042
4.18 1.5124 1.3508 1.3971
4.20 1.5544 1.3534 1.3898
4.22 1.5905 1.3554 1.3822
4.24 1.6196 1.3567 1.3743
4.26 1.6402 1.3573 1.3661
4.28 1.6511 1.3569 1.3575
4.30 1.6512 1.3552 1.3488
4.32 1.6403 1.3519 1.3403
4.34 1.6191 1.3468 1.3322
4.36 1.5896 1.3397 1.3247
4.38 1.5541 1.3308 1.3178
4.40 1.5151 1.3201 1.3117
4.42 1.4750 1.3080 1.3061
4.44 1.4357 1.2950 1.3010
4.46 1.3988 1.2818 1.2960
4.48 1.3660 1.2690 1.2909
4.50 1.3383 1.2573 1.2855
4.52 1.3157 1.2474 1.2795
4.54 1.2973 1.2397 1.2726
4.56 1.2812 1.2339 1.2646
4.58 1.2657 1.2295 1.2550
4.60 1.2494 1.2258 1.2439
4.62 1.2322 1.2219 1.2312
4.64 1.2150 1.2172 1.2173
4.66 1.1996 1.2113 1.2028
4.68 1.1868 1.2042 1.1883
4.70 1.1772 1.1964 1.1744
4.72 1.1701 1.1882 1.1614
4.74 1.1642 1.1802 1.1495
4.76 1.1581 1.1727 1.1387
4.78 1.1509 1.1662 1.1287
4.80 1.1423 1.1609 1.1196
4.82 1.1325 1.1567 1.1111
4.84 1.1225 1.1535 1.1035
4.86 1.1133 1.1508 1.0965
4.88 1.1064 1.1479 1.0902
4.90 1.1026 1.1441 1.0843
4.92 1.1023 1.1389 1.0784
4.94 1.1047 1.1320 1.0721
4.96 1.1081 1.1233 1.0649
4.98 1.1104 1.1130 1.0567
5.00 1.1093 1.1018 1.0474
5.02 1.1038 1.0902 1.0373
5.04 1.0939 1.0790 1.0266
5.06 1.0804 1.0690 1.0158
5.08 1.0649 1.0606 1.0051
5.10 1.0487 1.0543 0.9946
5.12 1.0323 1.0499 0.9844
5.14 1.0154 1.0472 0.9747
5.16 0.9972 1.0455 0.9657
5.18 0.9770 1.0444 0.9578
5.20 0.9547 1.0433 0.9514
5.22 0.9309 1.0420 0.9469
5.24 0.9064 1.0401 0.9443
5.26 0.8824 1.0375 0.9435
5.28 0.8599 1.0344 0.9442
5.30 0.8397 1.0308 0.9461
5.32 0.8226 1.0276 0.9489
5.34 0.8093 1.0253 0.9526
5.36 0.8008 1.0249 0.9575
5.38 0.7975 1.0273 0.9639
5.40 0.7991 1.0330 0.9722
5.42 0.8046 1.0419 0.9827
5.44 0.8117 1.0538 0.9954
5.46 0.8181 1.0678 1.0099
5.48 0.8217 1.0828 1.0258
5.50 0.8215 1.0978 1.0426
5.52 0.8180 1.1119 1.0600
5.54 0.8131 1.1247 1.0777
5.56 0.8089 1.1362 1.0959
5.58 0.8076 1.1472 1.1150
5.60 0.8106 1.1591 1.1351
5.62 0.8175 1.1737 1.1563
5.64 0.8271 1.1932 1.1784
5.66 0.8368 1.2190 1.2006
5.68 0.8439 1.2520 1.2218
5.70 0.8458 1.2918 1.2411
5.72 0.8411 1.3365 1.2581
5.74 0.8298 1.3838 1.2734
5.76 0.8140 1.4307 1.2891
5.78 0.7976 1.4749 1.3078
5.80 0.7857 1.5147 1.3326
5.82 0.7838 1.5498 1.3660
5.84 0.7959 1.5810 1.4090
5.86 0.8237 1.6098 1.4607
5.88 0.8652 1.6382 1.5181
5.90 0.9157 1.6681 1.5768
5.92 0.9691 1.7006 1.6320
5.94 1.0200 1.7358 1.6794
5.96 1.0668 1.7723 1.7168
5.98 1.1121 1.8070 1.7442
6.00 1.1629 1.8361 1.7640
6.02 1.2286 1.8563 1.7800
6.04 1.3178 1.8659 1.7961
6.06 1.4357 1.8658 1.8151
6.08 1.5816 1.8597 1.8386
6.10 1.7472 1.8536 1.8667
6.12 1.9172 1.8537 1.8990
6.14 2.0724 1.8656 1.9353
6.16 2.1944 1.8927 1.9748
6.18 2.2709 1.9356 2.0172
6.20 2.3006 1.9930 2.0615
6.22 2.2933 2.0620 2.1063
6.24 2.2675 2.1389 2.1499
6.26 2.2436 2.2197 2.1906
6.28 2.2371 2.3003 2.2262
6.30 2.2548 2.3756 2.2548
6.32 2.2935 2.4405 2.2750
6.34 2.3430 2.4896 2.2863
6.36 2.3906 2.5188 2.2899
6.38 2.4248 2.5262 2.2889
6.40 2.4382 2.5129 2.2876
6.42 2.4276 2.4828 2.2903
6.44 2.3940 2.4414 2.2998
6.46 2.3414 2.3947 2.3168
6.48 2.2755 2.3479 2.3401
6.50 2.2035 2.3047 2.3676
6.52 2.1319 2.2670 2.3981
6.54 2.0661 2.2358 2.4319
6.56 2.0088 2.2108 2.4707
6.58 1.9611 2.1910 2.5164
6.60 1.9230 2.1746 2.5693
6.62 1.8959 2.1595 2.6271
6.64 1.8837 2.1437 2.6848
```

Each is summed from zero, a row standing for 0.01 eV on either side, and the table gives the photon energy by which the area reaches each value. Areas are used since the mesh leaves spikes in the curve itself.

| Area under ε₂ from zero (eV) | Reached at rest by (eV) | At 300 K, pattern 1 (eV) | At 300 K, pattern 2 (eV) | Shift (meV) |
| --- | --- | --- | --- | --- |
| 0.01 | 2.723 | 2.004 | 2.027 | −707 ± 12 |
| 0.03 | 2.793 | 2.163 | 2.162 | −631 ± 1 |
| 0.1 | 2.912 | 2.392 | 2.395 | −518 ± 2 |
| 0.3 | 3.164 | 2.749 | 2.757 | −411 ± 4 |
| 1 | 3.924 | 3.465 | 3.479 | −452 ± 7 |
| 3 | 5.677 | 5.072 | 5.068 | −607 ± 2 |

The area in each window, in eV, shows how the motion changes the absorption there.

| Window (eV) | At rest | At 300 K |
| --- | --- | --- |
| 1.5 to 2.0 | 0.0000 | 0.0088 ± 0.0010 |
| 2.0 to 2.5 | 0.0000 | 0.1384 ± 0.0004 |
| 2.5 to 3.0 | 0.1626 | 0.3644 ± 0.0089 |
| 3.0 to 3.5 | 0.4194 | 0.5197 ± 0.0019 |
| 3.5 to 4.0 | 0.4971 | 0.6359 ± 0.0090 |
| 4.0 to 4.5 | 0.7268 | 0.6743 ± 0.0083 |
| 4.5 to 5.0 | 0.5886 | 0.5849 ± 0.0058 |
| 5.0 to 5.5 | 0.4608 | 0.5074 ± 0.0176 |
| 5.5 to 6.0 | 0.4328 | 0.6893 ± 0.0203 |
| 6.0 to 6.5 | 1.0475 | 1.0682 ± 0.0151 |

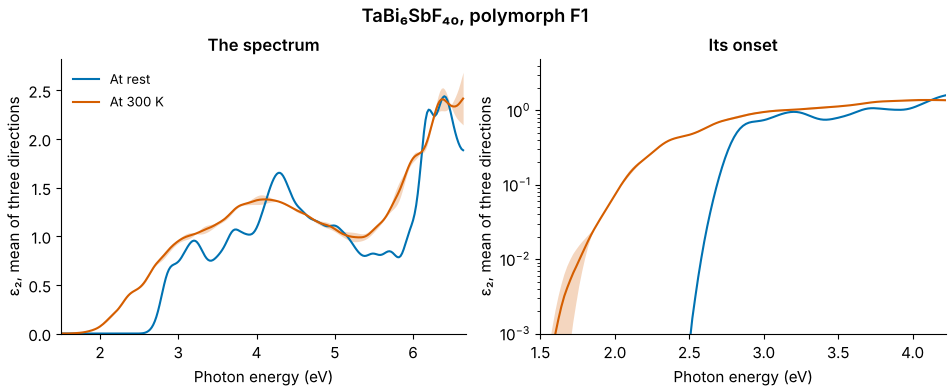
The imaginary part of the permittivity in a supercell of 144 atoms, at rest and displaced as at 300 K, on a linear and a logarithmic scale. The shading spans the two pairs of arrangements. Both curves have the same Gaussian smearing of 0.1 eV.

### Limits

The mesh's least gap at rest is 2.68 eV, against 2.60 eV at the wave vectors where the gap's shift is followed. A mesh this coarse can leave false peaks in either curve, and no finer one was tried.

The smallest areas can follow the smearing's tail and each arrangement's outermost levels, whose least gaps on the mesh are 1.95, 1.70, 1.84 and 2.02 eV. Those depend on the supercell's size, so these shifts aren't the gap's.

Electrons and holes don't interact, the gap is that of r²SCAN+rVV10, and spin–orbit coupling, thermal expansion and polar waves longer than the supercell are left out.

The bars are half the difference between two pairs of arrangements, and at least one in the last digit. They cover sampling alone, and two pairs can agree by chance.

The displacements are those of PET-MAD's harmonic phonons, and DFT's restoring work on them is 1.17 times the harmonic one.

### Wall time and hardware

VASP, r²SCAN+rVV10, self-consistent density and optical spectrum of a supercell of 144 atoms: 81 min of wall time in one run, on 60 virtual x86-64 CPUs of shared hosts, with one rank on each or on every other one
VASP, r²SCAN+rVV10, self-consistent density and optical spectrum of a supercell of 144 atoms: a median of 134.5 min of wall time each (119 to 213 over 4 runs, to the nearest minute), on 16 virtual x86-64 CPUs of shared hosts
